# The electronic properties of each polymorph of Np5Ge4F28

The nominal charges in Np5Ge4F28 are Np +4, Ge +2 and F -1. A search with the open learned potential PET-OMat (pet-omat-s v1.0.0), an open potential that learned PBE found its low states, of which a few were chosen to stand for the rest. The states were relaxed in DFT (VASP 6.6.1, r²SCAN+rVV10, PAW, a cutoff of 600 eV, no spin-orbit coupling and no U), keeping their symmetry. They were picked by the potential's energies, as the lowest states of the close polymorphs and of some unlike ones, with samples of the orderings, so some low states are left out. The relaxations used a coarser k-mesh than the final energies and bands. Spins started parallel, so other magnetic orders weren't tried here. A structure is given by its space group, its conventional cell in Å and degrees, and one atom of each site, with its Wyckoff position and fractional coordinates. Wave vectors and meshes refer to the primitive cell that was calculated, which isn't always the one printed. An atom's neighbours are those within 1.2 times the distance of its nearest, with each distance scaled by the two atoms' covalent radii, and any within the sum of those radii.

The states, with their space group (at a looser tolerance than in the listed structures), their energy in meV per atom above the lowest in DFT and in the learned potential, their volume in Å³/atom, and their r²SCAN+rVV10 gap in eV:
F2-1 (one ordering of polymorph F2), P1: 0.0, +2.2, 15.49, 0.92, not fully relaxed, spin-polarised
S11 (an ordered state), P1: +0.2, +2.5, 15.65, 1.25, not fully relaxed, spin-polarised
F3-1 (one ordering of polymorph S4), P1: +0.3, +2.6, 15.77, 1.23, not fully relaxed, spin-polarised
S59 (an ordered state), P1: +1.0, +6.7, 15.06, 1.08, spin-polarised
F3-2 (an ordering of polymorph S4), P1: +2.4, +4.1, 15.80, 1.02, not fully relaxed, spin-polarised
S4 (an ordered state), P1: +4.1, +1.1, 15.53, 1.01, not fully relaxed, spin-polarised
S9 (an ordered state), P1: +6.3, +2.1, 15.73, 1.20, not fully relaxed, spin-polarised
S3 (an ordered state), P1: +8.8, +1.1, 15.90, 0.88, not fully relaxed, spin-polarised
F1-1 (one ordering of polymorph F1), P1: +13.2, 0.0, 16.28, 0.91, not fully relaxed, spin-polarised
S559 (an ordered state), P1: +13.3, +25.9, 15.28, 1.12, not fully relaxed, spin-polarised
S26 (an ordered state), P1: +13.4, +3.9, 15.33, 0.93, not fully relaxed, spin-polarised
S23 (an ordered state), P1: +15.5, +3.9, 16.05, 1.23, not fully relaxed, spin-polarised
S169 (an ordered state), P1: +22.9, +11.2, 17.00, 1.35, not fully relaxed, spin-polarised
F1-SQS (a special quasirandom structure of polymorph F1), P1: +37.5, +29.9, 16.46, 1.36, not fully relaxed, spin-polarised

The polymorphs in DFT, with the static energy of the lowest state calculated for each, in meV per atom above the lowest of all and then against the competing mixture:
F2: 0.0, +40.5
S11: +0.2, +40.7
S4: +0.3, +40.9
S59: +1.0, +41.6
S9: +6.3, +46.8
S3: +8.8, +49.4
F1: +13.2, +53.7
S559: +13.3, +53.8
S26: +13.4, +54.0
S23: +15.5, +56.0
S169: +22.9, +63.5
In static DFT Np5Ge4F28 lies 40.5 meV/atom above NpF4 and GeF2, which are DFT's lowest mixture of the solids that the potential put in a mixture at any temperature. With the potential's free energies shifted by DFT, the lowest polymorph with DFT and its free energy above the products in meV per atom are S11 at +40.4 at 100 K, S4 at +38.2 at 300 K, S4 at +36.6 at 450 K, S4 at +35.0 at 600 K and S4 at +49.0 at 900 K. On that basis, at 100, 300, 450 and 600 K Np5Ge4F28 is unstable, and would split into GeF2 and NpF4; at 900 K it is unstable, and would split into NpF4 and Ge2F4 gas.
Warning, printed by the script: states were filed under a framework by their neighbours' distances. An atom-by-atom test shows that the lowest polymorph joins distinct structures, and is named after another than its lowest. No lowest free energy changes.

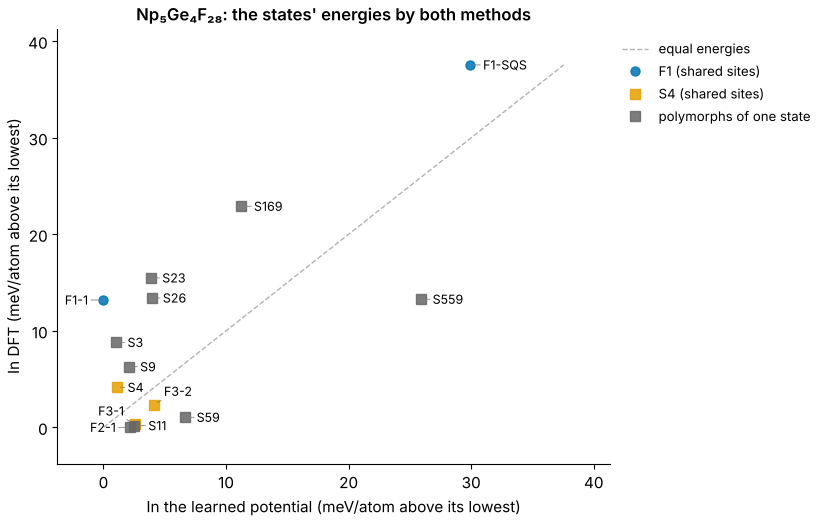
The static energies of the 14 states calculated in r²SCAN+rVV10 against the learned potential's, by polymorph. DFT puts F2-1 lowest, and the potential's lowest of these, F1-1, 13.2 meV/atom above it. After a common shift the two differ by 7.4 meV/atom, as a root mean square.

## Each polymorph's properties

Each polymorph has its own properties, averaged over its own orderings and no others. An ordering's share is the potential's, for all the orderings that it stands for, times the Boltzmann factor of what DFT changes in the energy of its cell. Where one ordering's DFT energy is rough, its polymorph keeps the potential's shares, and DFT moves no weight. An error of 1 meV per atom in a large cell is several kT, so DFT's shares can fall on one ordering by chance, and the average under the potential's own shares follows in brackets. The spread is that over the orderings. The polymorphs' properties are for static structures, with no thermal expansion and no shift of the gap by vibrations.

Polymorph F2, from its one ordering with a weight in DFT, F2-1:
volume: 15.49 Å³/atom
r²SCAN+rVV10 gap: 0.916 eV
r²SCAN+rVV10 direct gap: 0.923 eV
net moment: 0.405 μB/atom
mean inverse hole mass: 0.05 per electron mass
mean inverse electron mass: 0.05 per electron mass

Polymorph S11, which is taken as one ordered structure:
volume: 15.65 Å³/atom
r²SCAN+rVV10 gap: 1.246 eV
r²SCAN+rVV10 direct gap: 1.252 eV
net moment: 0.405 μB/atom
mean inverse hole mass: 0.08 per electron mass
mean inverse electron mass: 0.03 per electron mass

Polymorph S4 at 100 K: F3-1 100%. That is 1.0 effective orderings, and the weights are the potential's.
volume: 15.77 Å³/atom, spread 0.00 (15.77)
r²SCAN+rVV10 gap: 1.230 eV, spread 0.009 (1.230)
r²SCAN+rVV10 direct gap: 1.240 eV, spread 0.008 (1.240)
net moment: 0.405 μB/atom
mean inverse hole mass: 0.05 per electron mass, spread 0.00 (0.05)
mean inverse electron mass: 0.02 per electron mass, spread 0.00 (0.02)

Polymorph S4 at 200 K: F3-1 96%, F3-2 4.0%. That is 1.1 effective orderings, and the weights are the potential's.
volume: 15.77 Å³/atom, spread 0.01 (15.77)
r²SCAN+rVV10 gap: 1.222 eV, spread 0.040 (1.222)
r²SCAN+rVV10 direct gap: 1.232 eV, spread 0.040 (1.232)
net moment: 0.405 μB/atom
mean inverse hole mass: 0.04 per electron mass, spread 0.00 (0.04)
mean inverse electron mass: 0.02 per electron mass, spread 0.00 (0.02)

Polymorph S4 at 300 K: F3-1 89%, F3-2 11%. That is 1.2 effective orderings, and the weights are the potential's.
volume: 15.78 Å³/atom, spread 0.01 (15.78)
r²SCAN+rVV10 gap: 1.208 eV, spread 0.064 (1.208)
r²SCAN+rVV10 direct gap: 1.218 eV, spread 0.063 (1.218)
net moment: 0.405 μB/atom
mean inverse hole mass: 0.04 per electron mass, spread 0.00 (0.04)
mean inverse electron mass: 0.02 per electron mass, spread 0.00 (0.02)

Polymorph S4 at 450 K: F3-1 80%, F3-2 20%. That is 1.5 effective orderings, and the weights are the potential's.
volume: 15.78 Å³/atom, spread 0.01 (15.78)
r²SCAN+rVV10 gap: 1.190 eV, spread 0.081 (1.190)
r²SCAN+rVV10 direct gap: 1.201 eV, spread 0.081 (1.201)
net moment: 0.405 μB/atom
mean inverse hole mass: 0.04 per electron mass, spread 0.01 (0.04)
mean inverse electron mass: 0.02 per electron mass, spread 0.01 (0.02)

Polymorph S4 at 600 K: F3-1 74%, F3-2 26%. That is 1.6 effective orderings, and the weights are the potential's.
volume: 15.78 Å³/atom, spread 0.01 (15.78)
r²SCAN+rVV10 gap: 1.177 eV, spread 0.090 (1.177)
r²SCAN+rVV10 direct gap: 1.188 eV, spread 0.089 (1.188)
net moment: 0.405 μB/atom
mean inverse hole mass: 0.04 per electron mass, spread 0.01 (0.04)
mean inverse electron mass: 0.02 per electron mass, spread 0.01 (0.02)

Polymorph S4 at 750 K: F3-1 70%, F3-2 30%. That is 1.7 effective orderings, and the weights are the potential's.
volume: 15.78 Å³/atom, spread 0.01 (15.78)
r²SCAN+rVV10 gap: 1.168 eV, spread 0.094 (1.168)
r²SCAN+rVV10 direct gap: 1.179 eV, spread 0.093 (1.179)
net moment: 0.405 μB/atom
mean inverse hole mass: 0.04 per electron mass, spread 0.01 (0.04)
mean inverse electron mass: 0.02 per electron mass, spread 0.01 (0.02)

Polymorph S4 at 900 K: F3-1 66%, F3-2 34%. That is 1.8 effective orderings, and the weights are the potential's.
volume: 15.78 Å³/atom, spread 0.01 (15.78)
r²SCAN+rVV10 gap: 1.161 eV, spread 0.097 (1.161)
r²SCAN+rVV10 direct gap: 1.172 eV, spread 0.096 (1.172)
net moment: 0.405 μB/atom
mean inverse hole mass: 0.04 per electron mass, spread 0.01 (0.04)
mean inverse electron mass: 0.02 per electron mass, spread 0.01 (0.02)

Polymorph S4 at 1050 K: F3-1 64%, F3-2 36%. That is 1.9 effective orderings, and the weights are the potential's.
volume: 15.78 Å³/atom, spread 0.01 (15.78)
r²SCAN+rVV10 gap: 1.155 eV, spread 0.099 (1.155)
r²SCAN+rVV10 direct gap: 1.167 eV, spread 0.098 (1.167)
net moment: 0.405 μB/atom
mean inverse hole mass: 0.04 per electron mass, spread 0.01 (0.04)
mean inverse electron mass: 0.02 per electron mass, spread 0.01 (0.02)

Polymorph S4 at 1200 K: F3-1 61%, F3-2 39%. That is 1.9 effective orderings, and the weights are the potential's.
volume: 15.78 Å³/atom, spread 0.01 (15.78)
r²SCAN+rVV10 gap: 1.151 eV, spread 0.100 (1.151)
r²SCAN+rVV10 direct gap: 1.162 eV, spread 0.099 (1.162)
net moment: 0.405 μB/atom
mean inverse hole mass: 0.04 per electron mass, spread 0.01 (0.04)
mean inverse electron mass: 0.02 per electron mass, spread 0.01 (0.02)

Polymorph S4 at 1500 K: F3-1 57%, F3-2 43%. That is 2.0 effective orderings, and the weights are the potential's.
volume: 15.78 Å³/atom, spread 0.01 (15.78)
r²SCAN+rVV10 gap: 1.142 eV, spread 0.102 (1.142)
r²SCAN+rVV10 direct gap: 1.153 eV, spread 0.100 (1.153)
net moment: 0.405 μB/atom
mean inverse hole mass: 0.04 per electron mass, spread 0.01 (0.04)
mean inverse electron mass: 0.02 per electron mass, spread 0.01 (0.02)

Polymorph S4 at 1800 K: F3-1 54%, F3-2 46%. That is 2.0 effective orderings, and the weights are the potential's.
volume: 15.78 Å³/atom, spread 0.01 (15.78)
r²SCAN+rVV10 gap: 1.135 eV, spread 0.102 (1.135)
r²SCAN+rVV10 direct gap: 1.147 eV, spread 0.101 (1.147)
net moment: 0.405 μB/atom
mean inverse hole mass: 0.04 per electron mass, spread 0.01 (0.04)
mean inverse electron mass: 0.02 per electron mass, spread 0.01 (0.02)

Polymorph S59, which is taken as one ordered structure:
volume: 15.06 Å³/atom
r²SCAN+rVV10 gap: 1.078 eV
r²SCAN+rVV10 direct gap: 1.081 eV
net moment: 0.405 μB/atom
mean inverse hole mass: 0.07 per electron mass
mean inverse electron mass: 0.01 per electron mass

Polymorph S9, which is taken as one ordered structure:
volume: 15.73 Å³/atom
r²SCAN+rVV10 gap: 1.198 eV
r²SCAN+rVV10 direct gap: 1.198 eV
net moment: 0.405 μB/atom
mean inverse hole mass: 0.03 per electron mass
mean inverse electron mass: 0.05 per electron mass

Polymorph S3, which is taken as one ordered structure:
volume: 15.90 Å³/atom
r²SCAN+rVV10 gap: 0.882 eV
r²SCAN+rVV10 direct gap: 0.888 eV
net moment: 0.405 μB/atom
mean inverse hole mass: 0.05 per electron mass
mean inverse electron mass: 0.07 per electron mass

Polymorph F1, from its one ordering with a weight in DFT, F1-1:
volume: 16.28 Å³/atom
r²SCAN+rVV10 gap: 0.914 eV
r²SCAN+rVV10 direct gap: 0.922 eV
net moment: 0.405 μB/atom
mean inverse hole mass: 0.05 per electron mass
mean inverse electron mass: 0.08 per electron mass

Polymorph S559, which is taken as one ordered structure:
volume: 15.28 Å³/atom
r²SCAN+rVV10 gap: 1.121 eV
r²SCAN+rVV10 direct gap: 1.121 eV
net moment: 0.405 μB/atom
mean inverse hole mass: 0.00 per electron mass
mean inverse electron mass: 0.08 per electron mass

Polymorph S26, which is taken as one ordered structure:
volume: 15.33 Å³/atom
r²SCAN+rVV10 gap: 0.925 eV
r²SCAN+rVV10 direct gap: 0.933 eV
net moment: 0.405 μB/atom
mean inverse hole mass: 0.02 per electron mass
mean inverse electron mass: 0.06 per electron mass

Polymorph S23, which is taken as one ordered structure:
volume: 16.05 Å³/atom
r²SCAN+rVV10 gap: 1.233 eV
r²SCAN+rVV10 direct gap: 1.234 eV
net moment: 0.405 μB/atom
mean inverse hole mass: 0.03 per electron mass
mean inverse electron mass: 0.06 per electron mass

Polymorph S169, which is taken as one ordered structure:
volume: 17.00 Å³/atom
r²SCAN+rVV10 gap: 1.351 eV
r²SCAN+rVV10 direct gap: 1.353 eV
net moment: 0.405 μB/atom
mean inverse hole mass: 0.01 per electron mass
mean inverse electron mass: 0.04 per electron mass

The average r²SCAN+rVV10 gap of polymorph S4 at 300 K, as each ordering's share times its value:
F3-1: 0.8927 × 1.230 = 1.0980
F3-2: 0.1073 × 1.025 = 0.1100
The sum is 1.2080 over shares of 1.0000, which gives 1.208 eV.

The average r²SCAN+rVV10 gap of polymorph S4 at 900 K, as each ordering's share times its value:
F3-1: 0.6640 × 1.230 = 0.8167
F3-2: 0.3360 × 1.025 = 0.3444
The sum is 1.1611 over shares of 1.0000, which gives 1.161 eV.

The mean density of states of polymorph F1 at 300 K, per eV and atom, every 0.2 eV from -8 eV, with each ordering's valence top or Fermi level at 0:
0.10 0.01 0.00 0.00 0.00 0.01 0.21 0.70 0.93 0.99 0.87 0.85 0.98 1.22 1.15 1.26 1.41 1.45 1.71 1.82 1.78 1.93 1.64 0.65 0.06 0.00 0.00 0.00 0.02 0.07 0.15 0.04 0.18 0.20 0.17 0.47 0.74 0.38 0.27 0.26 0.16 0.01 0.00 0.00 0.05 0.36 0.56 0.40 0.28 0.68 0.93 0.67 0.70 0.23 0.32 0.76 0.64 0.41 0.29 0.15 0.00 0.05 0.17 0.06 0.16 0.28 0.37 0.41 0.44 0.45 0.54 0.50 0.33 0.40 0.40 0.40 0.42 0.41 0.33 0.42 0.45 0.41 0.37

The mean density of states of polymorph F1 at 900 K, per eV and atom, every 0.2 eV from -8 eV, with each ordering's valence top or Fermi level at 0:
0.10 0.01 0.00 0.00 0.00 0.01 0.21 0.70 0.93 0.99 0.87 0.85 0.98 1.22 1.15 1.26 1.41 1.45 1.71 1.82 1.78 1.93 1.64 0.65 0.06 0.00 0.00 0.00 0.02 0.07 0.15 0.04 0.18 0.20 0.17 0.47 0.74 0.38 0.27 0.26 0.16 0.01 0.00 0.00 0.05 0.36 0.56 0.40 0.28 0.68 0.93 0.67 0.70 0.23 0.32 0.76 0.64 0.41 0.29 0.15 0.00 0.05 0.17 0.06 0.16 0.28 0.37 0.41 0.44 0.45 0.54 0.50 0.33 0.40 0.40 0.40 0.42 0.41 0.33 0.42 0.45 0.41 0.37

The mean density of states of polymorph S4 at 300 K, per eV and atom, every 0.2 eV from -8 eV, with each ordering's valence top or Fermi level at 0:
0.06 0.00 0.00 0.00 0.00 0.00 0.05 0.46 0.86 0.87 0.93 0.95 0.91 1.06 1.10 1.13 1.23 1.36 1.52 1.67 1.82 1.99 1.65 1.17 0.64 0.24 0.01 0.00 0.00 0.03 0.09 0.17 0.18 0.26 0.16 0.19 0.19 0.61 0.69 0.36 0.17 0.01 0.00 0.00 0.00 0.03 0.21 0.45 0.64 0.68 0.64 0.62 0.56 0.73 0.58 0.28 0.57 0.83 0.41 0.19 0.01 0.07 0.15 0.21 0.19 0.18 0.20 0.27 0.33 0.40 0.44 0.40 0.49 0.44 0.44 0.37 0.34 0.36 0.34 0.45 0.42 0.36 0.44 0.47

The mean density of states of polymorph S4 at 900 K, per eV and atom, every 0.2 eV from -8 eV, with each ordering's valence top or Fermi level at 0:
0.04 0.00 0.00 0.00 0.00 0.01 0.12 0.49 0.81 0.89 0.94 0.93 0.91 1.04 1.13 1.16 1.24 1.36 1.51 1.66 1.82 1.96 1.70 1.19 0.57 0.18 0.01 0.00 0.01 0.06 0.09 0.15 0.17 0.26 0.19 0.19 0.22 0.58 0.64 0.35 0.18 0.01 0.00 0.00 0.00 0.07 0.24 0.44 0.60 0.66 0.69 0.64 0.57 0.67 0.55 0.35 0.55 0.78 0.41 0.20 0.01 0.06 0.16 0.20 0.18 0.21 0.22 0.26 0.33 0.40 0.45 0.43 0.49 0.41 0.41 0.37 0.36 0.35 0.34 0.44 0.41 0.37 0.43 0.46

The mean density of states of polymorph F2 at 300 K, per eV and atom, every 0.2 eV from -8 eV, with each ordering's valence top or Fermi level at 0:
0.01 0.00 0.00 0.00 0.00 0.13 0.45 0.68 0.92 0.95 0.89 0.80 0.99 1.18 1.23 1.32 1.28 1.41 1.57 1.72 1.83 1.91 1.66 0.66 0.03 0.00 0.00 0.00 0.01 0.05 0.14 0.14 0.22 0.35 0.17 0.34 0.64 0.37 0.26 0.22 0.19 0.01 0.00 0.00 0.07 0.32 0.52 0.42 0.56 0.65 0.73 0.65 0.48 0.45 0.42 0.81 0.57 0.35 0.25 0.13 0.07 0.14 0.15 0.23 0.20 0.22 0.25 0.23 0.41 0.50 0.42 0.41 0.47 0.48 0.46 0.46 0.37 0.37 0.36 0.35 0.40 0.39 0.36 0.37

The mean density of states of polymorph F2 at 900 K, per eV and atom, every 0.2 eV from -8 eV, with each ordering's valence top or Fermi level at 0:
0.01 0.00 0.00 0.00 0.00 0.13 0.45 0.68 0.92 0.95 0.89 0.80 0.99 1.18 1.23 1.32 1.28 1.41 1.57 1.72 1.83 1.91 1.66 0.66 0.03 0.00 0.00 0.00 0.01 0.05 0.14 0.14 0.22 0.35 0.17 0.34 0.64 0.37 0.26 0.22 0.19 0.01 0.00 0.00 0.07 0.32 0.52 0.42 0.56 0.65 0.73 0.65 0.48 0.45 0.42 0.81 0.57 0.35 0.25 0.13 0.07 0.14 0.15 0.23 0.20 0.22 0.25 0.23 0.41 0.50 0.42 0.41 0.47 0.48 0.46 0.46 0.37 0.37 0.36 0.35 0.40 0.39 0.36 0.37

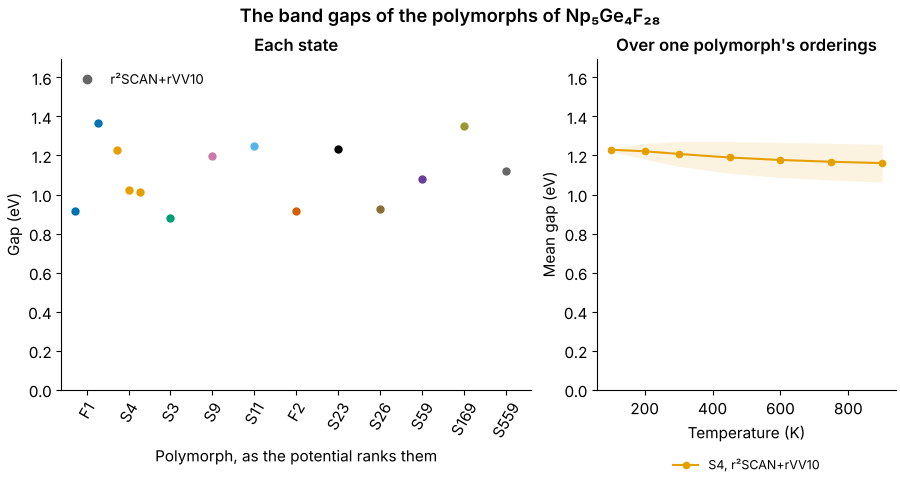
Left, the gaps of each polymorph's states that have DFT; in r²SCAN+rVV10 F1 has 0.91 to 1.36 eV, counting the cell that began quasirandom. Right, each polymorph with shared sites averaged over its own static orderings alone, with their spread shaded. In r²SCAN+rVV10 S4 has 1.21 eV at 300 K and 1.16 at 900 K.

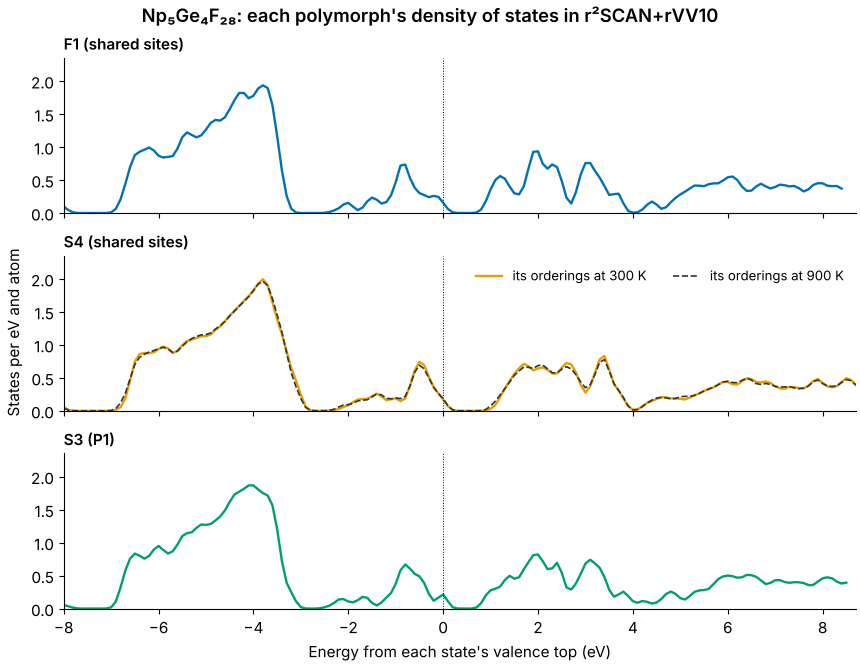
The density of states of F1, S4 and S3, the lowest 3 polymorphs in the potential at 300 K that have DFT. S4 is averaged over its own static orderings, as weighted at 300 and 900 K. Each state's valence top is put at 0, and each is smeared by 0.1 eV.
